# Photoelasticity: TaVCu18As3PO24, polymorph S51

The nominal charges in TaVCu18As3PO24 are Ta +5, V +5, Cu +1, As +5, P +5 and O -2.

The modes are from r²SCAN+rVV10, and the response to a field from r²SCAN, in our DFT code.

A strain changes the refractive indices. The photoelastic tensor p is the slope of the inverse of ε∞ against the strain.

The relaxed cell was strained in each of the six ways, in both senses, with the atoms held at their fractional places. The stress in GPa, positive in tension, and the forces in eV/Å are from r²SCAN+rVV10 on a mesh of 6×6×5 k-points. ε∞ is from r²SCAN on a mesh of 4×4×3. That was only the starting mesh: at a gap of 0.61 eV our DFT code was left to choose the final one, which needn't settle ε∞ itself, and a finer start needn't end on a finer mesh. Shears are engineering strains, and tensors are listed as xx, yy, zz, yz, xz and xy. Our DFT code returned:

```
strain xx +1%
stress 2.6256 0.7469 1.4063 -0.0207 0.0782 0.1886
ε∞ 7.188387 7.056860 7.705232 -0.215114 -0.276872 -0.084513
O1 -0.00694 0.05126 0.00151
O2 -0.33278 -0.12115 0.05120
O3 -0.01439 -0.02715 -0.00271
O4 -0.01156 0.01920 0.00000
O5 0.32736 0.12292 -0.05604
O6 0.03379 -0.02625 -0.00881
O7 -0.08680 0.02790 -0.05657
O8 0.07837 -0.02373 0.05278
O9 0.01277 -0.02232 0.00885
O10 -0.32892 -0.10525 0.10529
O11 -0.01015 0.03120 -0.00072
O12 0.42046 0.14980 -0.07090
O13 -0.08355 0.03096 0.02423
O14 0.03655 -0.07898 -0.02079
O15 -0.15440 0.03668 -0.09896
O16 0.10416 -0.06933 0.10237
O17 -0.00330 -0.02014 -0.00069
O18 -0.29330 -0.12627 0.06466
O19 -0.02321 0.01124 -0.00286
O20 0.25993 0.09819 -0.08112
O21 -0.03387 0.05847 0.00346
O22 0.04279 -0.03252 0.00559
O23 -0.09695 0.05180 -0.07198
O24 0.09624 -0.04020 0.07030
P1 -0.20914 -0.20502 0.04002
V1 -0.16016 -0.13802 0.05630
Cu1 0.03118 0.01131 0.00557
Cu2 0.02152 -0.02053 0.01155
Cu3 -0.02937 -0.00683 -0.01468
Cu4 -0.00502 0.01485 -0.01097
Cu5 0.00494 -0.00269 0.00739
Cu6 -0.00104 0.00715 0.00034
Cu7 0.01699 -0.00133 0.01399
Cu8 0.02547 -0.01884 0.00593
Cu9 -0.00740 -0.01674 0.00959
Cu10 -0.02412 0.02489 0.00026
Cu11 -0.01844 -0.00178 0.00686
Cu12 -0.00468 -0.00306 0.00093
Cu13 -0.00107 0.01649 -0.00828
Cu14 0.02479 -0.02432 0.00022
Cu15 -0.01153 -0.00360 -0.01520
Cu16 -0.02801 0.01914 0.00284
Cu17 0.00793 -0.00249 -0.00730
Cu18 0.01038 -0.00262 -0.00008
As1 -0.22066 -0.17998 0.02288
As2 0.23238 0.17672 -0.01103
As3 0.19120 0.18938 -0.04826
Ta1 0.22153 0.17153 -0.08699

strain xx -1%
stress -2.8347 -0.7897 -1.4798 0.0350 -0.0641 -0.2404
ε∞ 7.123178 7.021722 7.635419 -0.243996 -0.227715 -0.032268
O1 0.01051 -0.05607 -0.00502
O2 0.37799 0.13998 -0.05306
O3 0.01166 0.03262 0.00563
O4 0.00931 -0.01120 0.00332
O5 -0.37195 -0.14086 0.05853
O6 -0.03056 0.03052 0.01343
O7 0.09181 -0.03223 0.06990
O8 -0.08273 0.02755 -0.06556
O9 -0.01073 0.01447 -0.01299
O10 0.36535 0.11627 -0.11474
O11 0.00533 -0.03602 -0.00335
O12 -0.45973 -0.16695 0.07450
O13 0.07829 -0.03112 -0.02292
O14 -0.02889 0.08370 0.02050
O15 0.15572 -0.03675 0.10482
O16 -0.10464 0.07453 -0.11366
O17 0.00677 0.01262 -0.00246
O18 0.33478 0.14430 -0.06859
O19 0.02159 -0.01336 0.00663
O20 -0.29039 -0.10768 0.08702
O21 0.02605 -0.06273 -0.00289
O22 -0.04103 0.03615 -0.00055
O23 0.09872 -0.05756 0.08307
O24 -0.09932 0.04255 -0.08327
P1 0.24235 0.22490 -0.04453
V1 0.18590 0.15088 -0.06419
Cu1 -0.03144 -0.01157 -0.00696
Cu2 -0.02507 0.02135 -0.01170
Cu3 0.02957 0.00706 0.01506
Cu4 0.00680 -0.01566 0.01098
Cu5 -0.00405 0.00273 -0.00831
Cu6 0.00040 -0.00654 -0.00044
Cu7 -0.01606 0.00158 -0.01344
Cu8 -0.02880 0.01991 -0.00663
Cu9 0.00723 0.01698 -0.00989
Cu10 0.02615 -0.02501 0.00025
Cu11 0.01888 0.00184 -0.00701
Cu12 0.00648 0.00271 0.00001
Cu13 0.00192 -0.01725 0.00921
Cu14 -0.02671 0.02486 -0.00026
Cu15 0.01086 0.00365 0.01530
Cu16 0.02979 -0.02058 -0.00188
Cu17 -0.00752 0.00331 0.00731
Cu18 -0.01103 0.00163 -0.00007
As1 0.25397 0.19622 -0.02711
As2 -0.26718 -0.19341 0.01487
As3 -0.22156 -0.20641 0.05387
Ta1 -0.25476 -0.18590 0.09726

strain yy +1%
stress 0.7515 2.5486 1.1547 0.0706 -0.0861 -0.1514
ε∞ 7.181962 7.057060 7.688425 -0.252291 -0.227002 -0.058650
O1 0.04586 0.42635 -0.10414
O2 -0.03546 -0.03723 0.00789
O3 -0.03852 -0.33842 0.08796
O4 -0.02526 -0.39491 0.04993
O5 0.03071 0.05018 -0.00812
O6 0.02551 -0.04282 -0.02293
O7 -0.00656 -0.01053 0.03671
O8 0.01195 -0.01327 -0.02539
O9 0.01200 0.39112 -0.06419
O10 -0.08060 -0.04186 -0.01490
O11 -0.02870 0.04678 0.02324
O12 0.05015 0.09523 0.00171
O13 -0.04131 0.09900 0.05149
O14 0.07023 -0.04337 -0.07242
O15 -0.03168 0.07383 0.00562
O16 0.05595 -0.00420 -0.00461
O17 0.02149 0.39679 -0.04780
O18 -0.03630 -0.05559 -0.00777
O19 -0.01254 -0.53186 0.07171
O20 0.04840 0.05347 0.01973
O21 -0.05609 0.04822 0.04792
O22 0.02836 -0.04611 -0.03174
O23 -0.04120 0.01133 0.01707
O24 0.02245 -0.03489 -0.02642
P1 -0.00201 0.33090 -0.03662
V1 0.04826 0.26531 -0.04347
Cu1 -0.03141 0.00123 0.00900
Cu2 -0.01639 0.01229 0.01918
Cu3 0.03251 -0.00187 -0.01736
Cu4 0.01800 -0.01320 -0.01749
Cu5 0.00456 -0.00227 0.00269
Cu6 -0.00637 0.02189 -0.00711
Cu7 -0.02846 -0.00688 0.01465
Cu8 -0.01162 0.02422 0.01106
Cu9 0.03784 -0.00950 -0.01140
Cu10 -0.00546 -0.00789 0.00093
Cu11 -0.00704 0.00056 0.00388
Cu12 0.00685 -0.00898 0.00552
Cu13 -0.03120 0.00101 0.00876
Cu14 0.00299 0.00959 -0.00039
Cu15 0.03627 -0.00186 -0.01429
Cu16 0.00627 -0.03205 -0.00481
Cu17 0.00011 0.00278 -0.00394
Cu18 0.00441 -0.00950 -0.00255
As1 0.00972 0.31931 -0.00917
As2 -0.00789 -0.32493 0.00375
As3 0.00912 -0.30029 0.04339
Ta1 -0.05793 -0.36711 0.05525

strain yy -1%
stress -0.7849 -2.7910 -1.2048 -0.0475 0.0935 0.1586
ε∞ 7.129512 7.022643 7.654147 -0.206496 -0.277188 -0.058371
O1 -0.05019 -0.47653 0.11210
O2 0.04585 0.03903 -0.00483
O3 0.04137 0.38065 -0.09472
O4 0.02733 0.45619 -0.05362
O5 -0.04062 -0.05194 0.00492
O6 -0.03003 0.04524 0.03292
O7 0.00878 0.01552 -0.03284
O8 -0.01450 0.01041 0.02051
O9 -0.01192 -0.45041 0.06798
O10 0.08745 0.03945 0.01690
O11 0.03434 -0.04947 -0.03353
O12 -0.05183 -0.09478 -0.00489
O13 0.04281 -0.09945 -0.05537
O14 -0.07422 0.04063 0.08097
O15 0.03125 -0.07232 -0.00656
O16 -0.05619 -0.00339 0.00547
O17 -0.02308 -0.45766 0.05080
O18 0.04697 0.05743 0.01024
O19 0.01288 0.59049 -0.07663
O20 -0.05507 -0.05136 -0.02270
O21 0.05882 -0.04655 -0.05541
O22 -0.03285 0.04783 0.04236
O23 0.04245 -0.00576 -0.01640
O24 -0.02645 0.03403 0.01956
P1 0.00017 -0.38470 0.04427
V1 -0.05198 -0.30362 0.04917
Cu1 0.03384 -0.00229 -0.00932
Cu2 0.01610 -0.01214 -0.02057
Cu3 -0.03485 0.00398 0.01721
Cu4 -0.01762 0.01299 0.01845
Cu5 -0.00428 0.00206 -0.00313
Cu6 0.00689 -0.02273 0.00848
Cu7 0.03055 0.00596 -0.01369
Cu8 0.01121 -0.02316 -0.01208
Cu9 -0.03932 0.01143 0.01270
Cu10 0.00559 0.00711 -0.00105
Cu11 0.00670 -0.00094 -0.00316
Cu12 -0.00691 0.00834 -0.00582
Cu13 0.03282 -0.00341 -0.00938
Cu14 -0.00379 -0.00851 0.00050
Cu15 -0.03863 0.00406 0.01364
Cu16 -0.00680 0.03104 0.00696
Cu17 -0.00009 -0.00314 0.00310
Cu18 -0.00432 0.00903 0.00284
As1 -0.01139 -0.36858 0.01483
As2 0.00848 0.37366 -0.00798
As3 -0.00946 0.34787 -0.04951
Ta1 0.06375 0.41842 -0.06366

strain zz +1%
stress 1.3965 1.1425 3.0867 0.1688 0.0594 -0.3251
ε∞ 7.184395 7.071664 7.761339 -0.233218 -0.253258 -0.064429
O1 0.02647 0.05363 -0.10409
O2 0.01913 -0.00221 0.06973
O3 -0.02542 -0.03361 0.08844
O4 -0.00202 0.03491 0.06794
O5 -0.01957 0.00266 -0.07225
O6 0.07723 -0.07978 -0.15210
O7 -0.10878 0.05911 -0.13788
O8 0.09985 -0.05381 0.13254
O9 0.01160 -0.02167 -0.07567
O10 -0.05188 -0.04223 0.08187
O11 -0.08221 0.08763 0.16539
O12 -0.01547 -0.00986 -0.06308
O13 -0.10536 0.09795 0.24274
O14 0.13008 -0.11964 -0.15344
O15 -0.14823 0.06961 -0.23800
O16 0.15056 -0.09195 0.13925
O17 0.00113 -0.03297 -0.06388
O18 0.02574 -0.00124 0.06582
O19 0.00246 0.01602 0.07003
O20 0.03063 0.04217 -0.06133
O21 -0.10101 0.09066 0.12235
O22 0.08786 -0.08452 -0.14169
O23 -0.11534 0.07363 -0.10480
O24 0.12890 -0.06261 0.13721
P1 0.20162 -0.12552 0.01695
V1 0.15298 -0.11483 -0.01031
Cu1 0.00124 0.00678 -0.01496
Cu2 -0.00143 0.00508 0.01982
Cu3 -0.00576 -0.00571 0.00310
Cu4 0.00406 -0.00849 -0.02178
Cu5 0.01042 0.00015 -0.00003
Cu6 -0.00434 0.00829 0.00519
Cu7 0.00878 -0.00125 0.02117
Cu8 0.00499 0.01043 -0.01261
Cu9 0.00060 -0.00804 -0.00097
Cu10 -0.00160 -0.00660 -0.00017
Cu11 -0.00920 0.00188 -0.00407
Cu12 0.00460 -0.00640 -0.00081
Cu13 0.00045 0.00365 0.00365
Cu14 0.00571 0.00391 -0.00475
Cu15 -0.00530 -0.00134 -0.02247
Cu16 -0.00847 -0.00693 0.02241
Cu17 0.00663 -0.00108 -0.00152
Cu18 0.00049 -0.00931 -0.00618
As1 0.18587 -0.13527 -0.01582
As2 -0.17635 0.12611 0.01203
As3 -0.18752 0.11914 -0.01010
Ta1 -0.20483 0.15347 0.00715

strain zz -1%
stress -1.4902 -1.2176 -3.2969 -0.1947 -0.0734 0.3583
ε∞ 7.125627 7.007311 7.577600 -0.224875 -0.248333 -0.053095
O1 -0.02912 -0.05245 0.10973
O2 -0.01552 0.00549 -0.07283
O3 0.02796 0.03278 -0.09305
O4 0.00341 -0.03133 -0.07146
O5 0.01641 -0.00527 0.07485
O6 -0.09268 0.09279 0.17647
O7 0.12626 -0.07107 0.16083
O8 -0.11680 0.06495 -0.15622
O9 -0.01387 0.01869 0.07968
O10 0.04955 0.04381 -0.08624
O11 0.09890 -0.10088 -0.19003
O12 0.02153 0.01078 0.06351
O13 0.11862 -0.10862 -0.26322
O14 -0.14389 0.13135 0.17071
O15 0.16368 -0.07754 0.25497
O16 -0.16537 0.10202 -0.15425
O17 -0.00208 0.02948 0.06737
O18 -0.02224 0.00380 -0.06854
O19 -0.00032 -0.02286 -0.07261
O20 -0.02792 -0.04381 0.06329
O21 0.11223 -0.10095 -0.13738
O22 -0.10306 0.09811 0.16566
O23 0.12904 -0.08397 0.11896
O24 -0.14791 0.07156 -0.15866
P1 -0.22719 0.14209 -0.01532
V1 -0.17108 0.12814 0.01093
Cu1 -0.00074 -0.00673 0.01585
Cu2 0.00274 -0.00592 -0.02313
Cu3 0.00591 0.00538 -0.00345
Cu4 -0.00529 0.00969 0.02458
Cu5 -0.01097 -0.00038 -0.00075
Cu6 0.00474 -0.00858 -0.00530
Cu7 -0.01019 0.00197 -0.02354
Cu8 -0.00525 -0.01009 0.01238
Cu9 0.00063 0.00721 0.00435
Cu10 -0.00018 0.00739 0.00118
Cu11 0.00978 -0.00204 0.00532
Cu12 -0.00478 0.00660 0.00099
Cu13 -0.00188 -0.00257 -0.00562
Cu14 -0.00582 -0.00399 0.00348
Cu15 0.00688 0.00070 0.02599
Cu16 0.00830 0.00624 -0.02282
Cu17 -0.00751 0.00164 0.00110
Cu18 -0.00015 0.00898 0.00658
As1 -0.20651 0.14971 0.01923
As2 0.19605 -0.14075 -0.01394
As3 0.20829 -0.13363 0.00932
Ta1 0.22741 -0.16791 -0.00892

strain yz +2%
stress -0.0711 0.0817 0.3126 1.2267 -0.6019 -0.1414
ε∞ 7.202830 7.057708 7.705463 -0.179961 -0.256746 -0.047423
O1 0.02109 -0.16465 -0.05751
O2 -0.00187 0.03915 -0.04470
O3 -0.02291 0.12205 0.04766
O4 -0.03241 0.10713 0.02850
O5 0.00656 -0.04451 0.04745
O6 0.10211 -0.11417 -0.21202
O7 0.09247 -0.03784 0.21894
O8 -0.08954 0.06105 -0.20841
O9 0.03479 -0.11814 -0.03402
O10 0.01853 0.02477 -0.04703
O11 -0.11377 0.11924 0.22675
O12 -0.00308 -0.04294 0.04198
O13 -0.13627 0.18714 0.26887
O14 0.14034 -0.10898 -0.23243
O15 0.13067 -0.14253 0.26761
O16 -0.11442 -0.03653 -0.21186
O17 0.03151 -0.09829 -0.03093
O18 0.00391 0.04013 -0.04683
O19 -0.03918 0.12619 -0.02848
O20 0.00124 -0.02039 0.04929
O21 -0.11114 0.09741 0.19280
O22 0.11064 -0.12502 -0.23183
O23 0.10297 0.02228 0.19830
O24 -0.10033 0.06263 -0.23112
P1 0.01968 -0.09017 -0.35868
V1 0.00626 -0.11595 -0.33121
Cu1 0.00615 0.00442 -0.02347
Cu2 0.01523 0.02390 0.03630
Cu3 0.00050 -0.00876 0.03857
Cu4 -0.01225 -0.01702 -0.05018
Cu5 -0.00025 0.00959 0.00159
Cu6 0.01040 -0.03148 0.01687
Cu7 0.00031 0.00760 -0.03366
Cu8 0.01842 0.00845 0.04335
Cu9 -0.00460 -0.00901 0.03028
Cu10 0.00401 -0.02317 -0.04084
Cu11 0.00538 0.00140 0.00310
Cu12 -0.00830 0.02751 -0.01618
Cu13 -0.00234 0.00346 -0.04184
Cu14 -0.00015 0.01689 0.04456
Cu15 -0.00246 -0.01327 0.03529
Cu16 -0.01142 -0.00852 -0.05578
Cu17 -0.00398 0.00605 0.00185
Cu18 -0.00574 0.00166 -0.01273
As1 0.01894 -0.05563 -0.35762
As2 -0.02215 0.04231 0.33644
As3 -0.03324 0.10254 0.34926
Ta1 -0.03028 0.16198 0.41374

strain yz -2%
stress 0.0391 -0.1554 -0.4148 -1.2613 0.6282 0.1648
ε∞ 7.113993 7.026995 7.649290 -0.279937 -0.242704 -0.071183
O1 -0.02427 0.16079 0.06421
O2 0.01224 -0.03591 0.04757
O3 0.02610 -0.11869 -0.05708
O4 0.03282 -0.10142 -0.03783
O5 -0.01708 0.04171 -0.05002
O6 -0.11526 0.12352 0.23690
O7 -0.08141 0.02794 -0.21600
O8 0.07854 -0.05010 0.20474
O9 -0.03393 0.11039 0.03988
O10 -0.01315 -0.02062 0.05460
O11 0.12827 -0.12874 -0.25288
O12 0.00125 0.04373 -0.04648
O13 0.14791 -0.19551 -0.28898
O14 -0.15346 0.11364 0.25240
O15 -0.12126 0.13031 -0.27314
O16 0.10397 0.04132 0.21465
O17 -0.03129 0.09292 0.03993
O18 0.00769 -0.03711 0.04976
O19 0.03770 -0.12899 0.02018
O20 -0.00505 0.01678 -0.05920
O21 0.12104 -0.10124 -0.20903
O22 -0.12467 0.13501 0.25863
O23 -0.09370 -0.02826 -0.20207
O24 0.08850 -0.05061 0.22915
P1 -0.03260 0.09910 0.36924
V1 -0.01737 0.11820 0.33479
Cu1 -0.00597 -0.00449 0.02310
Cu2 -0.01695 -0.02305 -0.03565
Cu3 -0.00029 0.00935 -0.03901
Cu4 0.01280 0.01786 0.05099
Cu5 0.00042 -0.00886 -0.00173
Cu6 -0.01014 0.02892 -0.01697
Cu7 0.00041 -0.00806 0.03459
Cu8 -0.01847 -0.01147 -0.04038
Cu9 0.00415 0.00904 -0.03033
Cu10 -0.00347 0.02353 0.03993
Cu11 -0.00532 -0.00143 -0.00238
Cu12 0.00873 -0.02524 0.01724
Cu13 0.00309 -0.00430 0.04182
Cu14 -0.00052 -0.01782 -0.04352
Cu15 0.00193 0.01398 -0.03652
Cu16 0.01008 0.01428 0.05683
Cu17 0.00312 -0.00537 -0.00272
Cu18 0.00475 -0.00160 0.01471
As1 -0.02828 0.06564 0.36534
As2 0.03045 -0.05220 -0.34192
As3 0.04210 -0.11179 -0.35870
Ta1 0.04584 -0.16508 -0.41866

strain xz +2%
stress 0.0798 -0.2035 0.0475 -0.6130 1.6492 -0.0197
ε∞ 7.155292 7.095290 7.690013 -0.226822 -0.197426 -0.057384
O1 -0.04456 0.02610 0.07964
O2 0.11330 -0.01084 0.02930
O3 0.04673 -0.03029 -0.06916
O4 0.05410 -0.02962 -0.04636
O5 -0.12930 0.00696 -0.02257
O6 -0.15036 0.11419 0.28896
O7 -0.18954 0.08207 -0.29371
O8 0.17888 -0.07743 0.27821
O9 -0.04798 0.02525 0.05937
O10 0.18330 0.03176 0.04998
O11 0.13361 -0.12611 -0.30086
O12 -0.13408 0.00370 0.02565
O13 0.23425 -0.14996 -0.35828
O14 -0.04187 0.16706 0.30346
O15 -0.30860 0.11007 -0.41060
O16 0.19217 -0.09368 0.30427
O17 -0.04991 0.02063 0.04225
O18 0.12906 0.00130 0.04033
O19 0.05581 -0.02638 -0.03117
O20 -0.11600 -0.01640 -0.06471
O21 0.03960 -0.14446 -0.27006
O22 -0.11723 0.12803 0.30253
O23 -0.16605 0.07270 -0.26500
O24 0.22237 -0.07769 0.34738
P1 0.09334 0.03722 0.55447
V1 0.13798 0.04491 0.45563
Cu1 0.01589 0.01225 0.07012
Cu2 0.00714 -0.01950 -0.07282
Cu3 -0.02191 -0.01786 -0.06575
Cu4 -0.00169 0.01804 0.07032
Cu5 -0.01235 0.00141 -0.00204
Cu6 0.00548 0.00325 -0.00642
Cu7 0.00690 0.01313 0.05875
Cu8 -0.00206 0.00652 -0.05183
Cu9 -0.00783 -0.00730 -0.05899
Cu10 -0.00494 0.01322 0.05767
Cu11 0.03382 0.00372 -0.01560
Cu12 -0.01006 -0.00717 0.00345
Cu13 0.01683 0.00379 0.05075
Cu14 0.00282 -0.00126 -0.04696
Cu15 -0.01637 -0.01596 -0.03369
Cu16 0.00368 -0.00920 0.03815
Cu17 -0.03258 -0.00576 0.01312
Cu18 -0.00262 -0.00127 0.00446
As1 0.06600 0.02865 0.50095
As2 -0.04192 -0.01887 -0.47729
As3 -0.11344 -0.03927 -0.52030
Ta1 -0.20981 -0.04964 -0.54500

strain xz -2%
stress -0.2055 0.1552 -0.2202 0.6171 -1.6922 0.0350
ε∞ 7.169344 6.996028 7.676987 -0.231114 -0.307605 -0.061978
O1 0.04512 -0.03299 -0.07501
O2 -0.10665 0.01453 -0.04078
O3 -0.04678 0.03816 0.06580
O4 -0.05477 0.04076 0.04450
O5 0.12292 -0.01035 0.03478
O6 0.13123 -0.10221 -0.27327
O7 0.21284 -0.09761 0.33137
O8 -0.20071 0.09152 -0.31515
O9 0.04806 -0.03665 -0.05904
O10 -0.17985 -0.02885 -0.05888
O11 -0.11480 0.11360 0.28523
O12 0.13717 -0.00187 -0.01295
O13 -0.21499 0.13947 0.35007
O14 0.03004 -0.15181 -0.29772
O15 0.33159 -0.12303 0.44386
O16 -0.20996 0.11023 -0.33223
O17 0.05115 -0.03145 -0.04145
O18 -0.12203 0.00108 -0.05282
O19 -0.05620 0.02778 0.03095
O20 0.11605 0.01421 0.07542
O21 -0.03043 0.13202 0.26898
O22 0.09771 -0.11577 -0.28943
O23 0.18127 -0.08785 0.28820
O24 -0.24718 0.09185 -0.38610
P1 -0.12426 -0.01874 -0.56559
V1 -0.15257 -0.03022 -0.46153
Cu1 -0.02148 -0.01383 -0.07212
Cu2 -0.00743 0.01786 0.07030
Cu3 0.02528 0.01888 0.06598
Cu4 0.00198 -0.01592 -0.06734
Cu5 0.01152 -0.00207 0.00035
Cu6 -0.00503 -0.00428 0.00642
Cu7 -0.00853 -0.01388 -0.05958
Cu8 0.00092 -0.00701 0.05115
Cu9 0.00926 0.00900 0.05734
Cu10 0.00681 -0.01376 -0.05788
Cu11 -0.03005 -0.00287 0.01689
Cu12 0.00958 0.00827 -0.00257
Cu13 -0.01632 -0.00595 -0.04878
Cu14 -0.00540 0.00242 0.04868
Cu15 0.01628 0.01727 0.03272
Cu16 -0.00376 0.00896 -0.03781
Cu17 0.02852 0.00480 -0.01455
Cu18 0.00194 0.00035 -0.00376
As1 -0.09184 -0.01398 -0.50776
As2 0.06603 0.00435 0.48292
As3 0.13909 0.02521 0.53259
Ta1 0.22864 0.03034 0.54959

strain xy +2%
stress 0.4088 -0.3271 -0.6933 -0.1486 -0.0231 0.9608
ε∞ 7.128504 7.048068 7.677326 -0.224649 -0.278078 -0.007558
O1 0.01660 0.09398 0.03197
O2 -0.27111 -0.15564 0.01847
O3 -0.02313 -0.06572 -0.03572
O4 -0.05042 -0.04541 -0.02246
O5 0.27168 0.14615 -0.01984
O6 -0.07693 0.07265 0.10923
O7 0.07387 -0.04293 0.07473
O8 -0.06844 0.04971 -0.06959
O9 0.05218 0.01063 0.03006
O10 -0.19101 -0.08287 0.05389
O11 0.08865 -0.07829 -0.12201
O12 0.34669 0.22731 -0.02952
O13 0.08510 -0.10855 -0.13563
O14 -0.09791 0.08057 0.11436
O15 0.07654 -0.09029 0.09118
O16 -0.10250 0.03823 -0.05785
O17 0.04870 0.04018 0.01786
O18 -0.28184 -0.16009 0.02903
O19 -0.12018 -0.00914 -0.02965
O20 0.17803 0.07567 -0.04121
O21 0.08062 -0.08024 -0.10431
O22 -0.08286 0.08145 0.11904
O23 0.09158 -0.03734 0.05180
O24 -0.09051 0.06331 -0.07490
P1 -0.39192 -0.03283 0.01721
V1 -0.26395 0.06394 0.02763
Cu1 0.00498 -0.02490 0.01558
Cu2 -0.01292 -0.03814 0.00867
Cu3 0.00547 0.03090 -0.01282
Cu4 0.01043 0.04064 -0.00474
Cu5 0.00373 0.00261 0.00343
Cu6 0.00397 -0.00940 0.00481
Cu7 -0.01136 -0.02675 0.01196
Cu8 -0.00875 -0.04684 0.01500
Cu9 -0.01300 0.04365 -0.02358
Cu10 0.03072 0.01272 -0.02409
Cu11 0.00018 -0.00195 0.00581
Cu12 -0.00527 0.00825 -0.00755
Cu13 0.02001 -0.03444 0.02219
Cu14 -0.03190 -0.02326 0.02843
Cu15 0.00545 0.03361 -0.01402
Cu16 0.00952 0.04180 -0.01784
Cu17 -0.00383 -0.00302 -0.00014
Cu18 -0.00039 0.00149 -0.00028
As1 -0.36799 0.01767 0.01320
As2 0.35769 -0.00477 -0.00942
As3 0.37768 0.02835 -0.02376
Ta1 0.32804 -0.10263 -0.03462

strain xy -2%
stress -0.4466 0.2918 0.6716 0.1577 0.0312 -0.9902
ε∞ 7.184893 7.034540 7.662604 -0.235599 -0.225353 -0.110005
O1 -0.01607 -0.09639 -0.03256
O2 0.30124 0.16593 -0.01680
O3 0.02328 0.07117 0.03518
O4 0.05172 0.05613 0.02283
O5 -0.30150 -0.15641 0.01884
O6 0.07328 -0.07078 -0.09608
O7 -0.07076 0.03937 -0.06449
O8 0.06578 -0.04657 0.05942
O9 -0.05348 -0.02001 -0.03156
O10 0.20625 0.08375 -0.05488
O11 -0.08473 0.07653 0.10824
O12 -0.37305 -0.23900 0.02867
O13 -0.08477 0.10906 0.12729
O14 0.09433 -0.08193 -0.10358
O15 -0.07966 0.09009 -0.08894
O16 0.10064 -0.03408 0.05198
O17 -0.04934 -0.05049 -0.01883
O18 0.31512 0.17209 -0.02905
O19 0.12364 0.01263 0.03019
O20 -0.19299 -0.07860 0.04098
O21 -0.07891 0.08129 0.09513
O22 0.07826 -0.07889 -0.10445
O23 -0.08994 0.03247 -0.04611
O24 0.08761 -0.06055 0.06585
P1 0.41250 0.04425 -0.01572
V1 0.27106 -0.05896 -0.02967
Cu1 -0.00399 0.02439 -0.01639
Cu2 0.01189 0.03837 -0.00850
Cu3 -0.00552 -0.03023 0.01334
Cu4 -0.00972 -0.04001 0.00483
Cu5 -0.00352 -0.00282 -0.00353
Cu6 -0.00428 0.01017 -0.00485
Cu7 0.01224 0.02669 -0.01227
Cu8 0.00687 0.04729 -0.01470
Cu9 0.01372 -0.04427 0.02517
Cu10 -0.03036 -0.01344 0.02236
Cu11 -0.00096 0.00184 -0.00511
Cu12 0.00618 -0.00905 0.00807
Cu13 -0.02097 0.03437 -0.02326
Cu14 0.03036 0.02480 -0.02653
Cu15 -0.00606 -0.03317 0.01449
Cu16 -0.00834 -0.04248 0.01727
Cu17 0.00429 0.00319 -0.00056
Cu18 0.00062 -0.00271 0.00113
As1 0.38562 -0.00886 -0.01303
As2 -0.37608 -0.00422 0.00957
As3 -0.39751 -0.03972 0.02402
Ta1 -0.33401 0.09775 0.03661
```

For the strain xx, ε∞ xx has the slope (7.188387 − 7.123178)/0.02 = 3.2604. The slope of the inverse is −ε∞⁻¹ (slope) ε∞⁻¹. Here and for the indices, ε∞ is the unstrained one of the permittivity's run, from a mesh of 4×4×3, whose xx, yy, zz, yz, xz and xy are 7.1443, 7.0290, 7.6544, -0.2284, -0.2503, -0.0572. With the light's pairs xx, yy, zz, yz, xz and xy as rows and the strains as columns, and averaged over the symmetry, p with the atoms held is:

```
-0.060  -0.055  -0.057  -0.043   0.003   0.028
-0.036  -0.032  -0.065  -0.019  -0.051  -0.008
-0.058  -0.030  -0.157  -0.027  -0.009  -0.005
-0.028   0.040   0.001  -0.048  -0.004  -0.007
 0.042  -0.048  -0.003   0.003  -0.051   0.023
 0.052  -0.001   0.010  -0.014  -0.004  -0.050
```

The strain's forces shift the atoms by the inverse of the force constants times those forces, and the Raman tensors turn the shifts into a further change of ε∞, 4π/V times their product. That adds:

```
 0.247   0.225   0.315  -0.011  -0.012  -0.012
 0.222   0.240   0.289  -0.037   0.031  -0.017
 0.283   0.284   0.350  -0.073   0.033  -0.017
 0.009  -0.047  -0.031   0.027  -0.027  -0.004
-0.010   0.030   0.031  -0.027   0.034  -0.023
-0.042  -0.035  -0.087   0.036  -0.024   0.021
```

So the whole tensor is:

```
 0.187   0.170   0.258  -0.055  -0.009   0.017
 0.185   0.208   0.224  -0.056  -0.019  -0.025
 0.224   0.254   0.193  -0.099   0.024  -0.022
-0.019  -0.007  -0.030  -0.021  -0.031  -0.011
 0.033  -0.019   0.028  -0.024  -0.017   0.000
 0.010  -0.036  -0.076   0.022  -0.029  -0.030
```

The strain zz was repeated from a mesh of 5×5×4, which returned these values of ε∞ for its two senses:

```
7.182701 7.069103 7.758361 -0.232809 -0.253088 -0.064731
7.124610 7.005605 7.574867 -0.224915 -0.248335 -0.053605
```

Its largest entry is p₁₃ = 0.258. The tests of the frequencies move the ions' part by up to 0.0008, and an error of 0% in every Raman tensor, half of the largest change that the finer mesh made in a tensor's square, by up to 0.0010. That repeat moves its column by up to 0.0008. In quadrature, and rounded up, that is ±0.002. The cutoff and the size of the strains weren't tested.

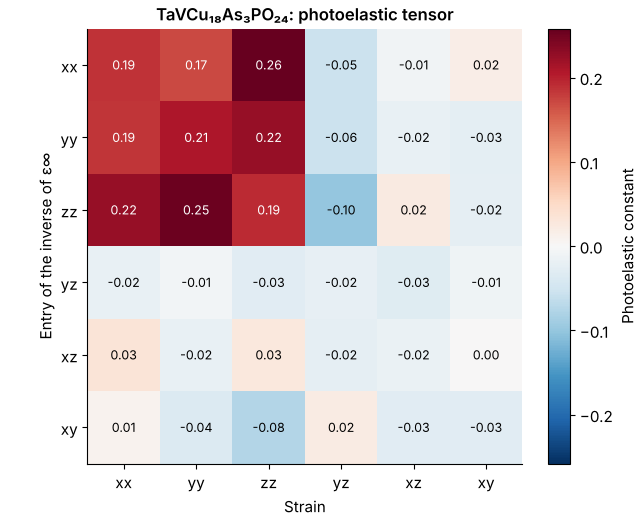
The photoelastic constants of polymorph S51 of TaVCu18As3PO24, with the atoms free: the change of each entry of the inverse of ε∞ for each strain.

The same stresses and forces give the elastic constants in GPa, with the atoms free:

```
148.6   60.5   99.4    4.5    6.7   -4.9
 60.5  112.3   87.4   15.4   -6.3  -17.0
 99.4   87.4  207.8   15.0    0.6  -11.6
  4.5   15.4   15.0   25.5    4.3   -2.3
  6.7   -6.3    0.6    4.3   26.2    4.4
 -4.9  -17.0  -11.6   -2.3    4.4   18.8
```

Their inverse gives the strains for a pressure of 1 GPa as -0.3251, -0.8943, -0.0358, 0.5574, -0.0825, -0.8299%. Through p, ε∞ then changes by 0.13624, 0.13103 and 0.20289 along x, y and z, and over 2n that is 0.02548, 0.02471 and 0.03667 in the index for each GPa.

Sound bends light in proportion to n⁶p²/ρv³. The density ρ is 6093 kg/m³, and the speed v of a compression along each axis, taken as √(C/ρ) with that axis's own constant, is 4938, 4293 and 5841 m/s. With the light's polarisation as rows and the sound's direction as columns, the figures in 10⁻¹⁵ s³/kg are:

```
17.29  21.89  20.01
16.25  31.24  14.41
30.77  59.84  13.75
```

That leaves out the coupling to shear waves along an axis of low symmetry.

The error bars are numerical, and rounded up. They leave out the functional's own error, which is usually the larger, and all effects of temperature.

These are this log's own runs. The modes and the unstrained crystal's tensors are from those of the earlier logs, whose wall times name their builds.

```
Our DFT code, r²SCAN+rVV10, the stress and forces of a strained cell: 48 atoms (P1 at rest), 6×6×5 k-points, 500 eV, 115 s (median of 12 runs) on one NVIDIA H100 GPU
Our DFT code, r²SCAN, ε∞ of a strained cell: 48 atoms (P1 at rest), 4×4×3 k-points, 500 eV, 7.9 min (median of 12 runs) on one NVIDIA H100 GPU; the unmoved cell's ε∞ took 23 s, but in a newer build
Our DFT code, r²SCAN, ε∞ of a strained cell, from a finer mesh: 48 atoms (P1 at rest), 5×5×4 k-points, 500 eV, 17.1 min (median of 2 runs) on one NVIDIA H100 GPU
```
